# The electronic properties of each polymorph of Tl2GaRhF6

The nominal charges in Tl2GaRhF6 are Tl +1, Ga +1, Rh +3 and F -1. A search with a learned interatomic potential found its low states, of which a few were chosen to stand for the rest. The states were relaxed in DFT (VASP 6.6.1, r²SCAN+rVV10, PAW, a cutoff of 600 eV, no spin-orbit coupling and no U), keeping their symmetry. They were picked by the potential's energies, as the lowest states of the close polymorphs and of some unlike ones, so some low states are left out. The relaxations used a coarser k-mesh than the final energies and bands. Spins started parallel, so other magnetic orders weren't tried here. A structure is given by its space group, its conventional cell in Å and degrees, and one atom of each site, with its Wyckoff position and fractional coordinates. Wave vectors and meshes refer to the primitive cell that was calculated, which isn't always the one printed. An atom's neighbours are those within 1.2 times the distance of its nearest, with each distance scaled by the two atoms' covalent radii, and any within the sum of those radii.

The states, with their space group (at a looser tolerance than in the listed structures), their energy in meV per atom above the lowest in DFT and in the learned potential, their volume in Å³/atom, and their r²SCAN+rVV10 gap in eV:
S1 (an ordered state), P-1: 0.0, 0.0, 15.46, 0.93 (2.97 in the hybrid)
S2 (an ordered state), P1: +7.5, +6.8, 15.58, 0.73 (2.74 in the hybrid)
S3 (an ordered state), P1: +7.9, +7.4, 15.53, 0.64
S5 (an ordered state), C2/m: +11.5, +9.7, 15.71, 1.01
S6 (an ordered state), P-1: +11.7, +10.8, 15.82, 0.85 (2.66 in the hybrid)
S8 (an ordered state), P1: +12.9, +12.4, 15.67, 0.70 (2.68 in the hybrid)
S9 (an ordered state), Pm: +15.1, +13.5, 15.64, 0.65 (2.60 in the hybrid)
S4 (an ordered state of polymorph S5), P-1: +19.7, +9.4, 15.66, 0.65, spin-polarised
S51 (an ordered state), C2/m: +29.4, +20.3, 15.36, 1.20 (3.03 in the hybrid)
S204 (an ordered state), P21/c: +34.2, +32.4, 14.98, 1.30 (3.60 in the hybrid)
S880 (an ordered state), Fm-3m: +34.3, +57.8, 15.21, 1.34, spin-polarised
The hybrid's share of exact exchange is 1/ε∞. For S51, S204, S6, S2, S8 and S9 it was taken from another low structure's ε∞. Any other ordering takes its framework's.

The polymorphs in DFT, with the static energy of the lowest state calculated for each, in meV per atom above the lowest of all and then against the competing mixture:
S1: 0.0, +126.7
S2: +7.5, +134.1
S3: +7.9, +134.5
S5: +11.5, +138.2
S6: +11.7, +138.4
S8: +12.9, +139.5
S9: +15.1, +141.8
S51: +29.4, +156.0
S204: +34.2, +160.8
S880: +34.3, +160.9
In static DFT Tl2GaRhF6 lies 126.7 meV/atom above TlGaF4, Tl3RhF6 and Rh, which are DFT's lowest mixture of the solids that the potential put in a mixture at any temperature. With the potential's free energies shifted by DFT, the lowest polymorph with DFT and its free energy above the products in meV per atom are S1 at +128.7 at 100 K, S1 at +132.9 at 300 K, S880 at +134.6 at 450 K, S880 at +126.3 at 600 K and S880 at +109.5 at 900 K. On that basis, at 100, 300, 450, 600 and 900 K Tl2GaRhF6 is unstable, and would split into Rh, Tl3RhF6 and TlGaF4.

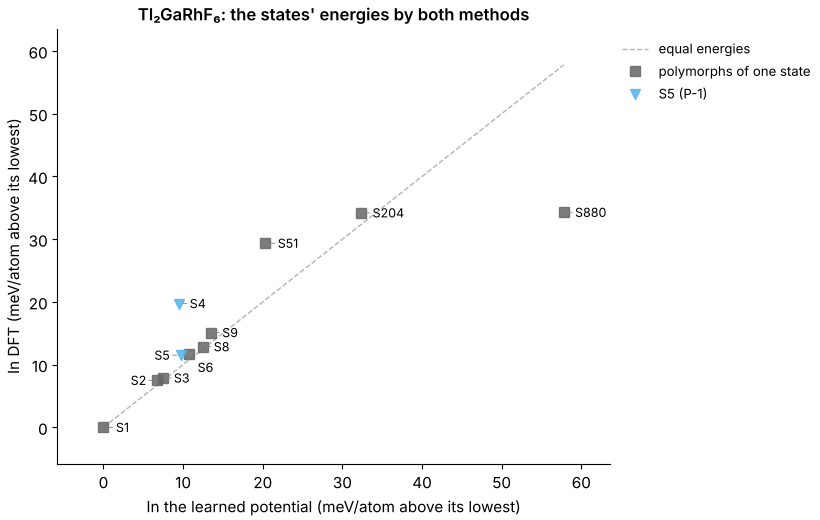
The static energies of the 11 states relaxed in r²SCAN+rVV10 against the learned potential's, by polymorph. Both put S1 lowest. After a common shift the two differ by 8.3 meV/atom, as a root mean square.

## Each polymorph's properties

The polymorphs' properties are for static structures, with no thermal expansion and no shift of the gap by vibrations.

Polymorph S1, which is taken as one ordered structure:
volume: 15.46 Å³/atom
r²SCAN+rVV10 gap: 0.931 eV
r²SCAN+rVV10 direct gap: 0.938 eV
gap in the hybrid: 2.967 eV
mean inverse hole mass: 0.05 per electron mass
mean inverse electron mass: 0.61 per electron mass
framework's ε∞: 4.29

Polymorph S2, which is taken as one ordered structure:
volume: 15.58 Å³/atom
r²SCAN+rVV10 gap: 0.727 eV
r²SCAN+rVV10 direct gap: 0.736 eV
gap in the hybrid: 2.740 eV
mean inverse hole mass: 0.02 per electron mass
mean inverse electron mass: 0.32 per electron mass

Polymorph S3, which is taken as one ordered structure:
volume: 15.53 Å³/atom
r²SCAN+rVV10 gap: 0.640 eV
r²SCAN+rVV10 direct gap: 0.650 eV
mean inverse hole mass: 0.01 per electron mass
mean inverse electron mass: 0.36 per electron mass

Polymorph S5, which is taken as one ordered structure:
volume: 15.71 Å³/atom
r²SCAN+rVV10 gap: 1.011 eV
r²SCAN+rVV10 direct gap: 1.025 eV
mean inverse hole mass: 0.04 per electron mass
mean inverse electron mass: 0.68 per electron mass

Polymorph S6, which is taken as one ordered structure:
volume: 15.82 Å³/atom
r²SCAN+rVV10 gap: 0.855 eV
r²SCAN+rVV10 direct gap: 0.863 eV
gap in the hybrid: 2.663 eV
mean inverse hole mass: 0.07 per electron mass
mean inverse electron mass: 0.35 per electron mass

Polymorph S8, which is taken as one ordered structure:
volume: 15.67 Å³/atom
r²SCAN+rVV10 gap: 0.701 eV
r²SCAN+rVV10 direct gap: 0.710 eV
gap in the hybrid: 2.683 eV
mean inverse hole mass: 0.01 per electron mass
mean inverse electron mass: 0.22 per electron mass

Polymorph S9, which is taken as one ordered structure:
volume: 15.64 Å³/atom
r²SCAN+rVV10 gap: 0.648 eV
r²SCAN+rVV10 direct gap: 0.677 eV
gap in the hybrid: 2.603 eV
mean inverse hole mass: 0.07 per electron mass
mean inverse electron mass: 0.65 per electron mass

Polymorph S51, which is taken as one ordered structure:
volume: 15.36 Å³/atom
r²SCAN+rVV10 gap: 1.198 eV
r²SCAN+rVV10 direct gap: 1.467 eV
gap in the hybrid: 3.026 eV
mean inverse hole mass: 1.00 per electron mass
mean inverse electron mass: 1.21 per electron mass

Polymorph S204, which is taken as one ordered structure:
volume: 14.98 Å³/atom
r²SCAN+rVV10 gap: 1.296 eV
r²SCAN+rVV10 direct gap: 1.297 eV
gap in the hybrid: 3.598 eV
mean inverse hole mass: 0.25 per electron mass
mean inverse electron mass: 0.03 per electron mass

Polymorph S880, which is taken as one ordered structure:
volume: 15.21 Å³/atom
r²SCAN+rVV10 gap: 1.338 eV
r²SCAN+rVV10 direct gap: 1.338 eV
net moment: 0.200 μB/atom
mean inverse hole mass: 0.12 per electron mass
mean inverse electron mass: 1.93 per electron mass

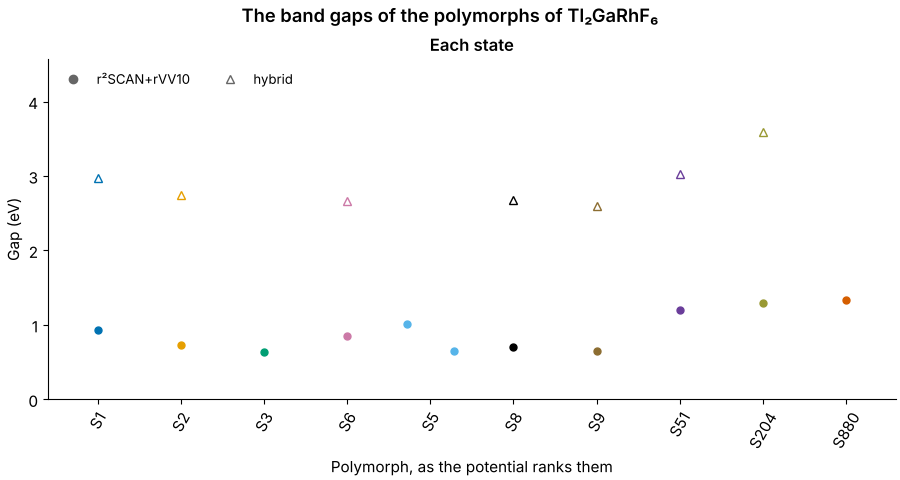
The gaps of each polymorph's states that have DFT, with the hybrid's as triangles; in r²SCAN+rVV10 S1 has 0.93 eV.

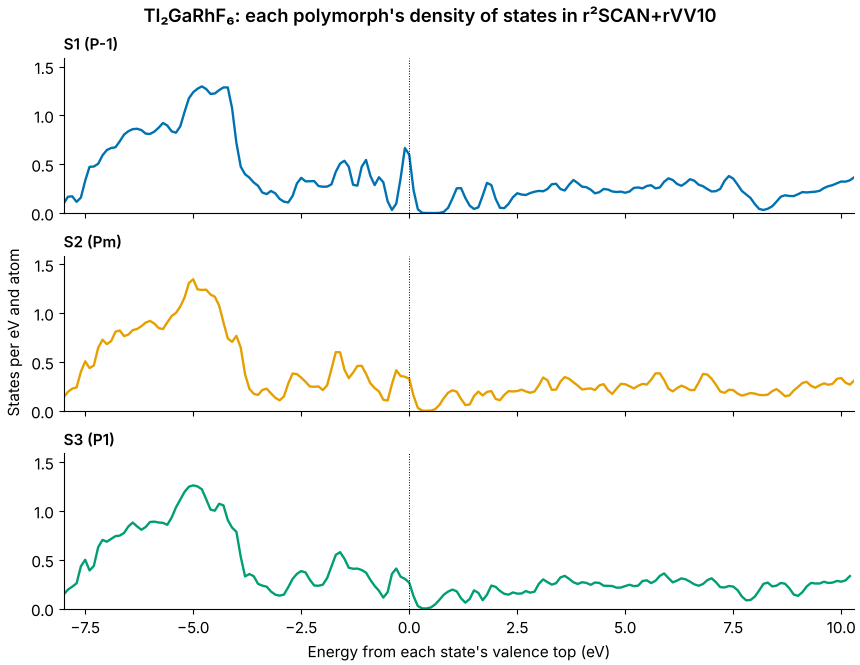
The density of states of S1, S2 and S3, the lowest 3 polymorphs in the potential at 300 K that have DFT. Each state's valence top is put at 0, and each is smeared by 0.1 eV.
